# Inelastic neutron scattering: Mg5Zn8Sn5O4F28, polymorph F2

The nominal charges in Mg5Zn8Sn5O4F28 are Mg +2, Zn +2, Sn +2, O -2 and F -1.

The phonons here are calculated in the learned interatomic potential that was used for the structure search.

A neutron that creates a phonon loses that phonon's energy, so the scattering at each momentum transfer Q maps the spectrum. For one mode of angular frequency ω and eigenvector e, the strength is |Σ b·exp(−Q·U·Q/2)·(Q·e)/√m|²·(n + 1)·ħ/(2ω). Σ runs over the primitive cell's N atoms, b is the natural element's coherent scattering length in pymatgen's table, U the atom's mean square displacement, m its mass and n the mode's occupation. The dynamical matrix is taken at Q with the atoms' positions in its phases, so e already holds the phase factor through which the atoms interfere. S(Q, E) is the sum of the strengths in an energy bin, averaged over the directions of Q, and divided by N and by the bin's width. Modes under 0.1 THz are left out.

Polymorph F2's values are those of ordering F2-1 (P1, 50 atoms) alone. It stands for 100% of the weight at 300 K, which is its own and that of any other orderings that weren't calculated and are assigned to it. It is periodic, so disorder among the sites isn't included.

## Polymorph F2

The phonons are the learned potential's, from a supercell of 3400 atoms. In each of 40 shells of Q, 0.25 1/Å thick, 100 vectors were drawn at random. The table gives S(Q, E) in thousandths of fm² per meV and atom, averaged over ranges of Q in 1/Å. Empty rows are skipped. Below the optical modes the scattering comes from few of the vectors, and is the least sure. Warming fills the low modes, but its thermal factor also weakens every one-phonon line, so the warm spectrum can lie under the cold one at high energies.

| Energy (meV) | 20 K, Q 0 to 2 | 20 K, Q 2 to 4 | 20 K, Q 4 to 6 | 20 K, Q 6 to 8 | 20 K, Q 8 to 10 | 300 K, Q 2 to 10 |
| --- | --- | --- | --- | --- | --- | --- |
| 0.0 to 2.0 | 0.2 | 4.2 | 14.1 | 38.3 | 33.1 | 149.0 |
| 2.0 to 4.0 | 1.1 | 19.7 | 41.9 | 79.8 | 127.9 | 271.6 |
| 4.0 to 6.0 | 2.3 | 25.9 | 60.7 | 122.9 | 165.5 | 280.1 |
| 6.0 to 8.0 | 1.8 | 24.1 | 51.5 | 110.7 | 154.1 | 202.7 |
| 8.0 to 10.0 | 1.8 | 25.0 | 55.5 | 116.2 | 156.5 | 175.4 |
| 10.0 to 12.0 | 1.7 | 22.4 | 49.8 | 100.5 | 144.7 | 133.5 |
| 12.0 to 14.0 | 2.0 | 26.1 | 58.8 | 116.1 | 159.6 | 133.1 |
| 14.0 to 16.0 | 2.2 | 27.4 | 68.8 | 125.7 | 173.2 | 130.0 |
| 16.0 to 18.0 | 2.5 | 32.5 | 76.2 | 139.9 | 194.6 | 134.6 |
| 18.0 to 20.0 | 2.4 | 30.1 | 74.5 | 133.7 | 182.9 | 119.9 |
| 20.0 to 22.0 | 2.3 | 26.9 | 64.1 | 119.3 | 163.7 | 99.2 |
| 22.0 to 24.0 | 2.3 | 24.0 | 58.9 | 110.9 | 149.5 | 87.1 |
| 24.0 to 26.0 | 2.2 | 22.1 | 51.8 | 95.8 | 131.0 | 73.3 |
| 26.0 to 28.0 | 2.0 | 17.4 | 42.7 | 76.3 | 108.7 | 57.7 |
| 28.0 to 30.0 | 2.0 | 16.3 | 37.7 | 70.9 | 102.7 | 51.6 |
| 30.0 to 32.0 | 2.1 | 16.1 | 41.4 | 74.2 | 102.1 | 52.1 |
| 32.0 to 34.0 | 1.8 | 13.2 | 33.3 | 60.4 | 86.2 | 41.9 |
| 34.0 to 36.0 | 1.9 | 14.0 | 35.8 | 63.2 | 89.6 | 43.2 |
| 36.0 to 38.0 | 1.6 | 11.5 | 29.8 | 53.3 | 75.7 | 35.5 |
| 38.0 to 40.0 | 2.0 | 12.4 | 31.4 | 57.4 | 83.4 | 37.6 |
| 40.0 to 42.0 | 1.6 | 9.5 | 24.3 | 44.4 | 62.6 | 28.5 |
| 42.0 to 44.0 | 1.4 | 8.0 | 21.0 | 37.9 | 52.7 | 24.1 |
| 44.0 to 46.0 | 1.2 | 7.9 | 21.1 | 36.2 | 56.1 | 24.2 |
| 46.0 to 48.0 | 1.1 | 6.3 | 17.7 | 28.5 | 44.2 | 19.1 |
| 48.0 to 50.0 | 1.1 | 6.4 | 17.8 | 29.8 | 45.3 | 19.4 |
| 50.0 to 52.0 | 1.3 | 7.3 | 20.1 | 34.3 | 53.9 | 22.4 |
| 52.0 to 54.0 | 1.1 | 5.9 | 17.2 | 27.8 | 45.3 | 18.5 |
| 54.0 to 56.0 | 1.0 | 5.3 | 14.3 | 23.4 | 37.7 | 15.3 |
| 56.0 to 58.0 | 0.9 | 4.9 | 12.8 | 21.6 | 34.2 | 13.7 |
| 58.0 to 60.0 | 1.3 | 5.5 | 15.2 | 25.1 | 41.6 | 16.3 |
| 60.0 to 62.0 | 1.4 | 4.9 | 14.5 | 22.8 | 37.0 | 14.7 |
| 62.0 to 64.0 | 1.4 | 4.9 | 13.6 | 23.0 | 38.0 | 14.6 |
| 64.0 to 66.0 | 1.0 | 3.9 | 10.9 | 17.5 | 27.1 | 10.9 |
| 66.0 to 68.0 | 0.9 | 3.4 | 9.7 | 14.6 | 23.9 | 9.3 |
| 68.0 to 69.9 | 0.5 | 2.2 | 5.9 | 10.0 | 15.8 | 6.2 |
| 69.9 to 71.9 | 0.4 | 1.4 | 4.3 | 7.4 | 11.4 | 4.5 |
| 71.9 to 73.9 | 0.4 | 1.4 | 4.2 | 7.2 | 10.9 | 4.1 |
| 73.9 to 75.9 | 0.5 | 2.1 | 5.4 | 9.1 | 14.5 | 5.6 |
| 75.9 to 77.9 | 0.3 | 1.0 | 3.0 | 5.5 | 7.3 | 2.9 |

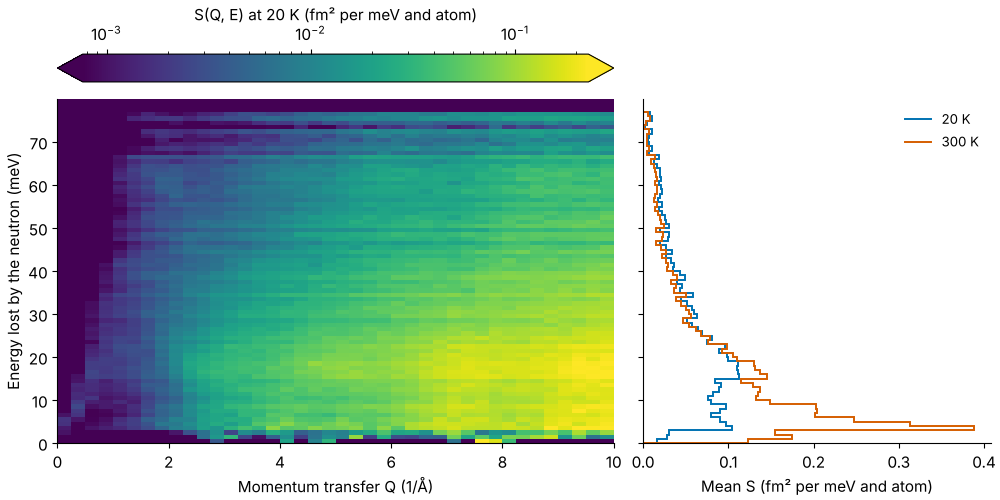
The coherent one-phonon scattering by a powder of F2 at 20 K (left, on a logarithmic scale), and its mean over Q from 2 to 10 1/Å at two temperatures (right). The speckle comes from sampling 100 vectors in each shell of Q.

These are the peaks of the mean spectrum at 20 K. A peak is a bin, 1.00 meV wide, that stands over three combined standard errors above the dip between it and any higher one. The search starts after the first bin that lies wholly above 0.1 THz, and at most the ten highest are listed.

| Energy (meV) | THz | S (fm² per meV and atom) | Standard error of S over ten batches of directions |
| --- | --- | --- | --- |
| 3.5 | 0.85 | 0.1038 | ±0.0036 |
| 8.5 | 2.05 | 0.0974 | ±0.0012 |
| 13.5 | 3.26 | 0.0913 | ±0.0015 |
| 15.5 | 3.75 | 0.1127 | ±0.0020 |
| 22.5 | 5.44 | 0.0965 | ±0.0012 |
| 24.5 | 5.92 | 0.0808 | ±0.0010 |
| 29.5 | 7.13 | 0.0628 | ±0.0007 |
| 34.5 | 8.34 | 0.0580 | ±0.0010 |
| 38.5 | 9.30 | 0.0487 | ±0.0007 |
| 44.5 | 10.75 | 0.0339 | ±0.0006 |

## Limits

As a test, six supercells were drawn from the harmonic phonons' own distribution of displacements, with zero-point motion. This is the rms force that the harmonic constants miss in them, as a share of the whole, at the first of 100, 300 and 600 K where it passes 40%. The test's supercell is smaller than the phonons', and has harmonic constants of its own. A large share need not shift an element's mean frequency much.

| T (K) | All atoms of F2 | O | F | Mg | Zn | Sn |
| --- | --- | --- | --- | --- | --- | --- |
| 600 | 68% | 33% | 69% | 41% | 76% | 74% |

The bars cover the sampling alone. Incoherent scattering, absorption, scattering by several phonons and the modes' widths are left out, as is which Q and E an instrument can reach. In F2 68% of the rms force at 600 K isn't harmonic, so its values at that temperature and above are rough. No separate long-range electric term is added to the phonons, so the splitting of longitudinal from transverse optical modes is missing at Γ and rough near it.
